# Permittivity and Born charges: ZrBClO3, polymorph S1

The nominal charges in ZrBClO3 are Zr +4, B +3, Cl -1 and O -2.

## The electrons' response

A steady field polarises the electrons while the nuclei stay where they are. Density-functional perturbation theory gives that response, local fields included, here in r²SCAN in our DFT code, starting from a mesh of 3×3×3 k-points. The cell is the one that was relaxed for the vibrations, in r²SCAN+rVV10, and the axes are its Cartesian ones. The gap in this run is 4.29 eV.

It printed the following, with the sites numbered from 0 in the order B1, B2, B3, B4, O1, O2, O3, O4, O5, O6, O7, O8, O9, O10, O11, O12, Cl1, Cl2, Cl3, Cl4, Zr1, Zr2, Zr3, Zr4.

```
  ε∞ (high-frequency dielectric tensor):
        3.424292    -0.000000    -0.000000
       -0.000000     3.412770     0.000000
       -0.000000     0.000000     3.603071
  Born effective charges Z* (e; rows j = field, columns β = displacement):
    site 0:
         2.14858    0.00000   -1.65960
         0.00000    2.88664   -0.00000
        -1.64777   -0.00000    3.32119
    site 1:
         2.14858   -0.00000    1.65960
        -0.00000    2.88664   -0.00000
         1.64777   -0.00000    3.32119
    site 2:
         2.14858   -0.00000    1.65960
        -0.00000    2.88664   -0.00000
         1.64777   -0.00000    3.32119
    site 3:
         2.14858    0.00000   -1.65960
         0.00000    2.88664   -0.00000
        -1.64777   -0.00000    3.32119
    site 4:
        -1.66774   -0.02143   -0.57367
        -0.12891   -3.43484   -0.33984
        -0.71736   -0.48945   -1.53593
    site 5:
        -1.66774   -0.02143   -0.57367
        -0.12891   -3.43484   -0.33984
        -0.71736   -0.48945   -1.53593
    site 6:
        -1.86213    0.00000   -2.01458
         0.00000   -1.09923   -0.00000
        -1.44264   -0.00000   -3.97526
    site 7:
        -1.86213    0.00000   -2.01458
         0.00000   -1.09923   -0.00000
        -1.44264   -0.00000   -3.97526
    site 8:
        -1.66774   -0.02143    0.57367
        -0.12891   -3.43484    0.33984
         0.71736    0.48945   -1.53593
    site 9:
        -1.66774    0.02143   -0.57367
         0.12891   -3.43484    0.33984
        -0.71736    0.48945   -1.53593
    site 10:
        -1.66774    0.02143    0.57367
         0.12891   -3.43484   -0.33984
         0.71736   -0.48945   -1.53593
    site 11:
        -1.86213    0.00000    2.01458
         0.00000   -1.09923   -0.00000
         1.44264   -0.00000   -3.97526
    site 12:
        -1.66774    0.02143    0.57367
         0.12891   -3.43484   -0.33984
         0.71736   -0.48945   -1.53593
    site 13:
        -1.66774    0.02143   -0.57367
         0.12891   -3.43484    0.33984
        -0.71736    0.48945   -1.53593
    site 14:
        -1.66774   -0.02143    0.57367
        -0.12891   -3.43484    0.33984
         0.71736    0.48945   -1.53593
    site 15:
        -1.86213    0.00000    2.01458
         0.00000   -1.09923   -0.00000
         1.44264   -0.00000   -3.97526
    site 16:
        -1.70633    0.00000   -0.79616
         0.00000   -0.49533   -0.00000
        -0.87161   -0.00000   -1.58559
    site 17:
        -1.70633    0.00000    0.79616
         0.00000   -0.49533   -0.00000
         0.87161   -0.00000   -1.58559
    site 18:
        -1.70633    0.00000   -0.79616
         0.00000   -0.49533   -0.00000
        -0.87161   -0.00000   -1.58559
    site 19:
        -1.70633    0.00000    0.79616
         0.00000   -0.49533   -0.00000
         0.87161   -0.00000   -1.58559
    site 20:
         4.75536    0.00000   -0.97266
         0.00000    5.57761   -0.00000
         0.14042   -0.00000    5.31153
    site 21:
         4.75536   -0.00000    0.97266
        -0.00000    5.57761   -0.00000
        -0.14042   -0.00000    5.31153
    site 22:
         4.75536    0.00000   -0.97266
         0.00000    5.57761   -0.00000
         0.14042   -0.00000    5.31153
    site 23:
         4.75536   -0.00000    0.97266
        -0.00000    5.57761   -0.00000
        -0.14042   -0.00000    5.31153
  Z* charge neutrality: 1.726e-2 e pre-enforcement
  solved inside a basis spanned on kpoints, on 4×4×4 k-points, taken by the longest dipole's decay: ε∞ is read to err by 1.8e-2, Z* by 7.8e-2 e
```

From the change between its meshes, our DFT code puts the error of ε∞ at 0.018 and that of the charges at 0.078 e.

The principal values of the electronic permittivity ε∞ are 3.413, 3.424 and 3.603, with a mean of 3.480. Their square roots, 1.847, 1.850 and 1.898, are the refractive indices well below the gap and above the vibrations.

## Born charges

A Born charge Z*(αβ) is the dipole along α that appears for each Å that the atom moves along β, which is also the force along β in a field along α. The charges have to sum to zero over the cell. Our DFT code's raw ones missed that by 0.017 e, which it took off itself. The printed tensors come to the following in e, for one atom of each site:

| Site | Atoms | Mean | Principal values of the symmetric part |
| --- | --- | --- | --- |
| B1 | 4 | 2.785 | 0.98 2.89 4.49 |
| O1 | 8 | -2.213 | -3.55 -2.17 -0.93 |
| O3 | 4 | -2.312 | -4.94 -1.10 -0.89 |
| Cl1 | 4 | -1.262 | -2.48 -0.81 -0.50 |
| Zr1 | 4 | 5.215 | 4.53 5.53 5.58 |

The mean Born charges are +2.79 on B (nominally +3), -2.25 on O (nominally -2), -1.26 on Cl (nominally -1) and +5.21 on Zr (nominally +4). A Born charge differs from the ion's own charge because electrons shift along the bonds as their lengths change. The nominal charges are only those assumed for the formula, and needn't be the ions' own.

## The lattice's part

In a slow field the ions move too, along the modes that were calculated for the vibrations at Γ. A mode with the mass-weighted eigenvector e has the dipole p(α) = Σ Z*(αβ) e(β)/√m, summed over the atoms, and adds 4π(e²/4πε₀) p(α) p(β)/(V ω²) to the permittivity, where e²/4πε₀ = 14.400 eV Å.

For the mode that adds most, at 354 cm⁻¹ (B2u), |p|² is 2.24642 e²/amu, ω² is 0.46185 eV/Å²/amu and V is 356.76 Å³. So it adds 4π × 14.400 × 2.24642/(356.76 × 0.46185) = 2.467 to the trace, or 0.822 to the mean. All the real modes that carry a dipole follow.

| cm⁻¹ | Symmetry | Dipole p (e/√amu) | Δε xx | yy | zz | yz | xz | xy | Mean |
| --- | --- | --- | --- | --- | --- | --- | --- | --- | --- |
| 99.9 | B2u | 0.0000 0.1767 0.0000 | 0.000 | 0.431 | 0.000 | 0.000 | 0.000 | 0.000 | 0.144 |
| 117.2 | B1u | 0.0000 0.0000 0.2938 | 0.000 | 0.000 | 0.866 | 0.000 | 0.000 | 0.000 | 0.289 |
| 123.6 | B3u | -0.4119 0.0000 0.0000 | 1.531 | 0.000 | 0.000 | 0.000 | 0.000 | 0.000 | 0.510 |
| 157.5 | B3u | -0.5024 0.0000 0.0000 | 1.404 | 0.000 | 0.000 | 0.000 | 0.000 | 0.000 | 0.468 |
| 163.0 | B2u | 0.0000 -0.5374 0.0000 | 0.000 | 1.499 | 0.000 | 0.000 | 0.000 | 0.000 | 0.500 |
| 172.2 | B1u | 0.0000 0.0000 -0.0642 | 0.000 | 0.000 | 0.019 | 0.000 | 0.000 | 0.000 | 0.006 |
| 176.6 | B1u | 0.0000 0.0000 -0.5738 | 0.000 | 0.000 | 1.456 | 0.000 | 0.000 | 0.000 | 0.485 |
| 221.7 | B3u | 0.7743 0.0000 0.0000 | 1.682 | 0.000 | 0.000 | 0.000 | 0.000 | 0.000 | 0.561 |
| 244.9 | B1u | 0.0000 0.0000 0.8303 | 0.000 | 0.000 | 1.586 | 0.000 | 0.000 | 0.000 | 0.529 |
| 267.6 | B3u | 0.1790 0.0000 0.0000 | 0.062 | 0.000 | 0.000 | 0.000 | 0.000 | 0.000 | 0.021 |
| 291.8 | B2u | 0.0000 -0.8897 0.0000 | 0.000 | 1.282 | 0.000 | 0.000 | 0.000 | 0.000 | 0.427 |
| 306.5 | B3u | 0.0276 0.0000 0.0000 | 0.001 | 0.000 | 0.000 | 0.000 | 0.000 | 0.000 | 0.000 |
| 320.5 | B1u | 0.0000 0.0000 -0.7362 | 0.000 | 0.000 | 0.728 | 0.000 | 0.000 | 0.000 | 0.243 |
| 354.4 | B2u | 0.0000 -1.4988 0.0000 | 0.000 | 2.467 | 0.000 | 0.000 | 0.000 | 0.000 | 0.822 |
| 407.0 | B3u | 1.3206 0.0000 0.0000 | 1.452 | 0.000 | 0.000 | 0.000 | 0.000 | 0.000 | 0.484 |
| 466.6 | B1u | 0.0000 0.0000 -1.1417 | 0.000 | 0.000 | 0.826 | 0.000 | 0.000 | 0.000 | 0.275 |
| 566.2 | B2u | 0.0000 0.2257 0.0000 | 0.000 | 0.022 | 0.000 | 0.000 | 0.000 | 0.000 | 0.007 |
| 654.3 | B3u | 0.7990 0.0000 0.0000 | 0.206 | 0.000 | 0.000 | 0.000 | 0.000 | 0.000 | 0.069 |
| 655.3 | B1u | 0.0000 0.0000 -0.3813 | 0.000 | 0.000 | 0.047 | 0.000 | 0.000 | 0.000 | 0.016 |
| 741.3 | B1u | 0.0000 0.0000 -0.6221 | 0.000 | 0.000 | 0.097 | 0.000 | 0.000 | 0.000 | 0.032 |
| 779.1 | B3u | 0.3071 0.0000 0.0000 | 0.021 | 0.000 | 0.000 | 0.000 | 0.000 | 0.000 | 0.007 |
| 1066.3 | B3u | -0.2227 0.0000 0.0000 | 0.006 | 0.000 | 0.000 | 0.000 | 0.000 | 0.000 | 0.002 |
| 1075.2 | B1u | 0.0000 0.0000 0.1116 | 0.000 | 0.000 | 0.001 | 0.000 | 0.000 | 0.000 | 0.000 |
| 1153.5 | B2u | 0.0000 2.7081 0.0000 | 0.000 | 0.760 | 0.000 | 0.000 | 0.000 | 0.000 | 0.253 |
| 1386.8 | B1u | 0.0000 0.0000 -3.0368 | 0.000 | 0.000 | 0.661 | 0.000 | 0.000 | 0.000 | 0.220 |
| 1410.7 | B3u | -2.0042 0.0000 0.0000 | 0.278 | 0.000 | 0.000 | 0.000 | 0.000 | 0.000 | 0.093 |

With ε∞, the static permittivity is:

```
10.068   0.000   0.000
 0.000   9.874   0.000
 0.000   0.000   9.891
```

Its principal values are 9.87, 9.89 and 10.07, with a mean of 9.94, of which the lattice gives 65%. It is the value at fixed cell shape, harmonic and at 0 K.

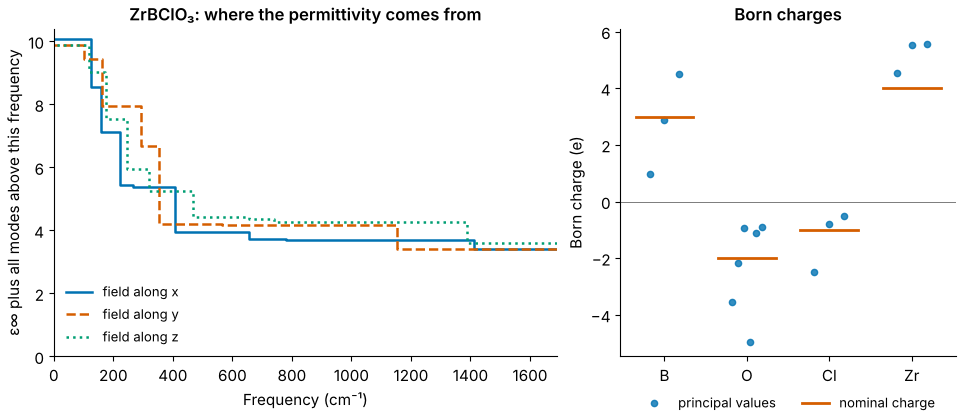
Left: the diagonal entries of the permittivity of polymorph S1 of ZrBClO3, as ε∞ plus what each real polar mode adds, summed from the highest mode down, so that they reach the static values at zero frequency. Right: the three principal values of the Born charge of each site, by element.

## Longitudinal modes

A long longitudinal wave of polarisation carries its own field, which stiffens it. For a wave along the unit vector q, the dynamical matrix gains 4π(e²/4πε₀) (q·p)(q·p)′/(V q·ε∞·q) between any two polar modes. The table has the polar modes' frequencies in cm⁻¹, in order, without that field and for waves along each axis. A row needn't be one mode throughout, since the field mixes them.

| No field | q along x | q along y | q along z |
| --- | --- | --- | --- |
| 99.9 | 99.9 | 101.9 | 99.9 |
| 117.2 | 117.2 | 117.2 | 121.7 |
| 123.6 | 130.8 | 123.6 | 123.6 |
| 157.5 | 163.0 | 157.5 | 157.5 |
| 163.0 | 170.4 | 172.2 | 163.0 |
| 172.2 | 172.2 | 175.7 | 172.2 |
| 176.6 | 176.6 | 176.6 | 189.2 |
| 221.7 | 244.9 | 221.7 | 221.7 |
| 244.9 | 253.0 | 244.9 | 267.6 |
| 267.6 | 271.5 | 267.6 | 271.2 |
| 291.8 | 291.8 | 305.6 | 291.8 |
| 306.5 | 306.5 | 306.5 | 306.5 |
| 320.5 | 320.5 | 320.5 | 347.4 |
| 354.4 | 354.4 | 407.0 | 354.4 |
| 407.0 | 466.6 | 466.6 | 407.0 |
| 466.6 | 484.3 | 467.2 | 518.1 |
| 566.2 | 566.2 | 569.0 | 566.2 |
| 654.3 | 655.3 | 654.3 | 654.3 |
| 655.3 | 678.6 | 655.3 | 659.7 |
| 741.3 | 741.3 | 741.3 | 751.7 |
| 779.1 | 782.3 | 779.1 | 779.1 |
| 1066.3 | 1067.2 | 1066.3 | 1066.3 |
| 1075.2 | 1075.2 | 1075.2 | 1075.4 |
| 1153.5 | 1153.5 | 1286.8 | 1153.5 |
| 1386.8 | 1386.8 | 1386.8 | 1410.7 |
| 1410.7 | 1471.4 | 1410.7 | 1516.7 |

The Lyddane–Sachs–Teller relation checks the bookkeeping: the product of the squared frequencies with the field, over that without it, has to equal ε(0)/ε∞ along q. Along x the product is 2.940, and 10.068/3.424 = 2.940. Along y the product is 2.893, and 9.874/3.413 = 2.893. Along z the product is 2.745, and 9.891/3.603 = 2.745.

Over all directions the highest polar vibration reaches 1517 cm⁻¹, against 1411 without the field.

## Error bars

The response was calculated again on the same structure in HSE06, from a mesh of 3×2×2, to see how much rests on the functional. That run printed:

```
  ε∞ (high-frequency dielectric tensor):
        3.265413    -0.000000    -0.000000
       -0.000000     3.244818     0.000000
       -0.000000     0.000000     3.427762
  Born effective charges Z* (e; rows j = field, columns β = displacement):
    site 0:
         2.13250    0.00000   -1.61050
         0.00000    2.88130   -0.00000
        -1.60515   -0.00000    3.28252
    site 1:
         2.13250   -0.00000    1.61050
        -0.00000    2.88130   -0.00000
         1.60515   -0.00000    3.28252
    site 2:
         2.13250   -0.00000    1.61050
        -0.00000    2.88130   -0.00000
         1.60515   -0.00000    3.28252
    site 3:
         2.13250    0.00000   -1.61050
         0.00000    2.88130   -0.00000
        -1.60515   -0.00000    3.28252
    site 4:
        -1.67261   -0.02964   -0.56489
        -0.13509   -3.39824   -0.34119
        -0.70584   -0.48456   -1.53399
    site 5:
        -1.67261   -0.02964   -0.56489
        -0.13509   -3.39824   -0.34119
        -0.70584   -0.48456   -1.53399
    site 6:
        -1.86384    0.00000   -1.97460
         0.00000   -1.10236   -0.00000
        -1.43716   -0.00000   -3.97178
    site 7:
        -1.86384    0.00000   -1.97460
         0.00000   -1.10236   -0.00000
        -1.43716   -0.00000   -3.97178
    site 8:
        -1.67261   -0.02964    0.56489
        -0.13509   -3.39824    0.34119
         0.70584    0.48456   -1.53399
    site 9:
        -1.67261    0.02964   -0.56489
         0.13509   -3.39824    0.34119
        -0.70584    0.48456   -1.53399
    site 10:
        -1.67261    0.02964    0.56489
         0.13509   -3.39824   -0.34119
         0.70584   -0.48456   -1.53399
    site 11:
        -1.86384    0.00000    1.97460
         0.00000   -1.10236   -0.00000
         1.43716   -0.00000   -3.97178
    site 12:
        -1.67261    0.02964    0.56489
         0.13509   -3.39824   -0.34119
         0.70584   -0.48456   -1.53399
    site 13:
        -1.67261    0.02964   -0.56489
         0.13509   -3.39824    0.34119
        -0.70584    0.48456   -1.53399
    site 14:
        -1.67261   -0.02964    0.56489
        -0.13509   -3.39824    0.34119
         0.70584    0.48456   -1.53399
    site 15:
        -1.86384    0.00000    1.97460
         0.00000   -1.10236   -0.00000
         1.43716   -0.00000   -3.97178
    site 16:
        -1.69350    0.00000   -0.79447
         0.00000   -0.48807   -0.00000
        -0.85990   -0.00000   -1.56141
    site 17:
        -1.69350    0.00000    0.79447
         0.00000   -0.48807   -0.00000
         0.85990   -0.00000   -1.56141
    site 18:
        -1.69350    0.00000   -0.79447
         0.00000   -0.48807   -0.00000
        -0.85990   -0.00000   -1.56141
    site 19:
        -1.69350    0.00000    0.79447
         0.00000   -0.48807   -0.00000
         0.85990   -0.00000   -1.56141
    site 20:
         4.77005    0.00000   -0.93376
         0.00000    5.50561   -0.00000
         0.13256   -0.00000    5.31864
    site 21:
         4.77005   -0.00000    0.93376
        -0.00000    5.50561   -0.00000
        -0.13256   -0.00000    5.31864
    site 22:
         4.77005    0.00000   -0.93376
         0.00000    5.50561   -0.00000
         0.13256   -0.00000    5.31864
    site 23:
         4.77005   -0.00000    0.93376
        -0.00000    5.50561   -0.00000
        -0.13256   -0.00000    5.31864
  Z* charge neutrality: 1.862e-6 e pre-enforcement
```

Its mean ε∞ is 3.3127, and its Born charges differ from the first run's by at most 0.072 e. Our DFT code warns that this run's mesh is coarse for a field.

The mean of ε∞ is 3.48 ± 0.02. Worked out again, it changes by 0.018 with ε∞ raised by the program's estimate of its error. With the field's response in HSE06 instead it is 3.31, which the error bar leaves out.

The mean static permittivity is 9.94 ± 0.19. Worked out again, it changes by 0.042 with every frequency raised by 0.19%, as the tests moved the first frozen mode, with its noise added in quadrature; by 0.182 with the Born charges raised by the program's estimate of their error; by 0.018 with ε∞ raised by the program's estimate of its error. In quadrature those give 0.188. With the field's response in HSE06 instead it is 9.69, which the error bar leaves out.

The error bars are numerical, and rounded up. They leave out the functional's own error, which is usually the larger, and all effects of temperature.

```
Our DFT code, r²SCAN, ε∞ and the Born charges: 24 atoms (Pnma at rest), 3×3×3 k-points, 500 eV, 106 s on 16 CPU threads (Intel(R) Xeon(R) Processor @ 2.30GHz)
Our DFT code, HSE06, ε∞ and the Born charges: 24 atoms (Pnma at rest), 3×2×2 k-points, 500 eV, 9.9 min on 16 CPU threads (Intel(R) Xeon(R) Processor @ 2.30GHz)
```

## Limits

The static value is harmonic, at 0 K and fixed cell shape, and leaves out any conduction by ions or electrons.
